# Inelastic neutron scattering: LuGa2W3, polymorph S2

LuGa2W3 is treated as an alloy, with no charges.

The phonons here are calculated in the learned interatomic potential that was used for the structure search.

A neutron that creates a phonon loses that phonon's energy, so the scattering at each momentum transfer Q maps the spectrum. For one mode of angular frequency ω and eigenvector e, the strength is |Σ b·exp(−Q·U·Q/2)·(Q·e)/√m|²·(n + 1)·ħ/(2ω). Σ runs over the primitive cell's N atoms, b is the natural element's coherent scattering length in pymatgen's table, U the atom's mean square displacement, m its mass and n the mode's occupation. The dynamical matrix is taken at Q with the atoms' positions in its phases, so e already holds the phase factor through which the atoms interfere. S(Q, E) is the sum of the strengths in an energy bin, averaged over the directions of Q, and divided by N and by the bin's width. Modes under 0.1 THz are left out.

## Polymorph S2

The phonons are the learned potential's, from a supercell of 2208 atoms. In each of 40 shells of Q, 0.25 1/Å thick, 100 vectors were drawn at random. The table gives S(Q, E) in thousandths of fm² per meV and atom, averaged over ranges of Q in 1/Å. Empty rows are skipped. Below the optical modes the scattering comes from few of the vectors, and is the least sure. Warming fills the low modes, but its thermal factor also weakens every one-phonon line, so the warm spectrum can lie under the cold one at high energies.

| Energy (meV) | 20 K, Q 0 to 2 | 20 K, Q 2 to 4 | 20 K, Q 4 to 6 | 20 K, Q 6 to 8 | 20 K, Q 8 to 10 | 300 K, Q 2 to 10 |
| --- | --- | --- | --- | --- | --- | --- |
| 0.0 to 0.9 | 0.0 | 0.5 | 0.0 | 0.0 | 51.3 | 136.7 |
| 0.9 to 1.8 | 0.0 | 0.2 | 7.5 | 10.4 | 1.6 | 46.9 |
| 1.8 to 2.7 | 0.1 | 4.5 | 1.9 | 7.8 | 12.8 | 50.8 |
| 2.7 to 3.6 | 0.0 | 1.7 | 6.3 | 10.7 | 13.3 | 49.4 |
| 3.6 to 4.5 | 0.1 | 2.2 | 6.8 | 19.8 | 29.5 | 75.1 |
| 4.5 to 5.4 | 0.1 | 2.7 | 8.6 | 16.3 | 22.5 | 56.0 |
| 5.4 to 6.3 | 0.1 | 4.4 | 14.1 | 19.8 | 45.4 | 80.6 |
| 6.3 to 7.1 | 0.2 | 4.9 | 15.0 | 24.6 | 41.6 | 72.9 |
| 7.1 to 8.0 | 0.2 | 8.6 | 22.2 | 37.8 | 78.4 | 111.7 |
| 8.0 to 8.9 | 0.9 | 26.2 | 65.9 | 117.3 | 179.8 | 267.5 |
| 8.9 to 9.8 | 2.2 | 43.2 | 111.3 | 207.0 | 356.8 | 444.4 |
| 9.8 to 10.7 | 1.6 | 29.3 | 79.9 | 154.2 | 253.4 | 296.5 |
| 10.7 to 11.6 | 0.9 | 20.6 | 65.3 | 104.2 | 158.7 | 189.1 |
| 11.6 to 12.5 | 0.8 | 15.8 | 49.3 | 72.0 | 121.3 | 135.6 |
| 12.5 to 13.4 | 0.9 | 17.0 | 38.5 | 69.6 | 110.8 | 119.8 |
| 13.4 to 14.3 | 0.9 | 16.3 | 41.4 | 78.7 | 123.7 | 125.7 |
| 14.3 to 15.2 | 1.1 | 19.8 | 47.5 | 81.6 | 131.8 | 130.4 |
| 15.2 to 16.1 | 1.2 | 20.4 | 56.5 | 104.3 | 160.6 | 153.2 |
| 16.1 to 17.0 | 1.5 | 21.8 | 56.7 | 103.6 | 161.2 | 150.3 |
| 17.0 to 17.9 | 2.1 | 20.7 | 53.4 | 106.7 | 165.4 | 144.0 |
| 17.9 to 18.8 | 2.8 | 22.5 | 53.5 | 110.8 | 160.5 | 136.5 |
| 18.8 to 19.7 | 3.2 | 22.1 | 55.4 | 99.2 | 161.8 | 127.4 |
| 19.7 to 20.6 | 1.9 | 12.9 | 34.4 | 66.6 | 99.7 | 80.8 |
| 20.6 to 21.4 | 1.6 | 9.3 | 24.2 | 45.8 | 75.9 | 57.3 |
| 21.4 to 22.3 | 1.2 | 6.4 | 16.5 | 28.9 | 44.6 | 35.2 |
| 22.3 to 23.2 | 1.8 | 6.5 | 20.9 | 40.0 | 57.9 | 44.2 |
| 23.2 to 24.1 | 3.9 | 19.1 | 52.5 | 94.9 | 139.5 | 105.2 |
| 24.1 to 25.0 | 4.2 | 22.7 | 56.9 | 109.1 | 183.7 | 123.8 |
| 25.0 to 25.9 | 2.7 | 14.6 | 37.3 | 76.5 | 114.5 | 79.1 |
| 25.9 to 26.8 | 1.3 | 5.9 | 16.1 | 30.4 | 56.1 | 33.8 |
| 26.8 to 27.7 | 2.3 | 10.7 | 23.0 | 50.4 | 78.8 | 50.5 |
| 27.7 to 28.6 | 2.9 | 11.9 | 34.7 | 61.8 | 94.9 | 61.5 |
| 28.6 to 29.5 | 2.1 | 6.3 | 19.7 | 40.7 | 64.6 | 36.8 |
| 33.1 to 34.0 | 2.1 | 7.3 | 21.0 | 43.0 | 70.9 | 40.5 |
| 34.0 to 34.9 | 3.7 | 13.5 | 39.4 | 78.7 | 115.1 | 70.5 |

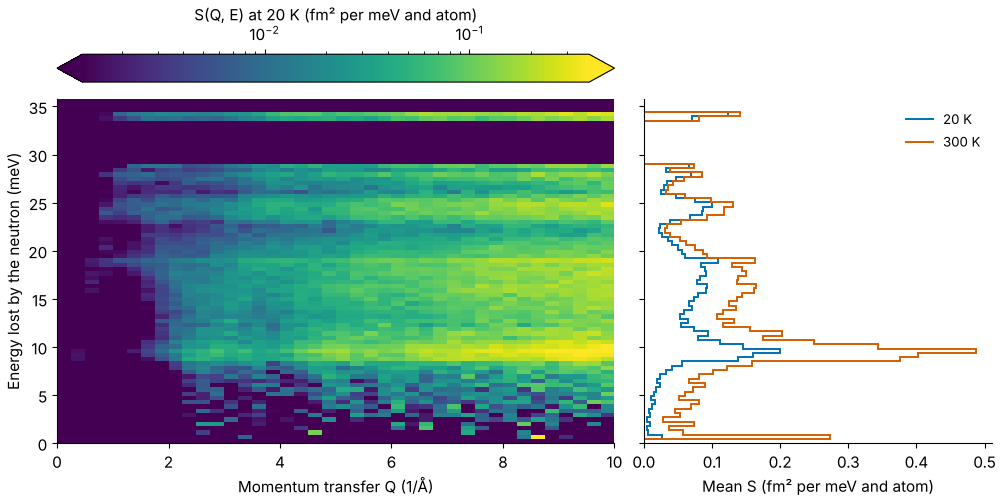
The coherent one-phonon scattering by a powder of S2 at 20 K (left, on a logarithmic scale), and its mean over Q from 2 to 10 1/Å at two temperatures (right). The speckle comes from sampling 100 vectors in each shell of Q.

These are the peaks of the mean spectrum at 20 K. A peak is a bin, 0.45 meV wide, that stands over three combined standard errors above the dip between it and any higher one. The search starts after the first bin that lies wholly above 0.1 THz, and at most the ten highest are listed.

| Energy (meV) | THz | S (fm² per meV and atom) | Standard error of S over ten batches of directions |
| --- | --- | --- | --- |
| 9.6 | 2.32 | 0.1996 | ±0.0072 |
| 12.7 | 3.08 | 0.0651 | ±0.0022 |
| 16.3 | 3.94 | 0.0932 | ±0.0026 |
| 19.0 | 4.59 | 0.1091 | ±0.0034 |
| 24.8 | 6.00 | 0.0995 | ±0.0017 |
| 27.9 | 6.75 | 0.0692 | ±0.0023 |
| 28.8 | 6.97 | 0.0657 | ±0.0032 |
| 34.2 | 8.27 | 0.1233 | ±0.0034 |

## Limits

The bars cover the sampling alone. Incoherent scattering, absorption, scattering by several phonons and the modes' widths are left out, as is which Q and E an instrument can reach.
